# Ideal strength: Y12ZnSn4, polymorph F2 (part 2 of 2)

Calculated with VASP (r²SCAN+rVV10).

Y12ZnSn4 is treated as an alloy, with no charges.

## Ideal strength of Y12ZnSn4, polymorph F2

The last point's cell, positions and forces are:

```
  volume of cell :      993.82
      direct lattice vectors                 reciprocal lattice vectors
    -0.008176796  9.203027792  0.000000244    -0.048184217  0.108617079  0.053847173
   -10.353444677 -4.592334552 -0.001237949    -0.096548189 -0.000085782  0.000223744
     0.028742767 -5.155995976 10.426065865    -0.000011463 -0.000000013  0.095913480

 POSITION                                       TOTAL-FORCE (eV/Angst)
 -----------------------------------------------------------------------------------
     -7.02202     -0.55205      9.73975         0.003177     -0.000970      0.001744
     -4.91229     -4.87193      8.64549         0.000699      0.000038      0.001747
     -0.02883      2.04075      5.15094         0.000576      0.008403     -0.000163
     -0.03226      6.61941      5.15345        -0.003417     -0.008870      0.001301
     -8.34377     -4.94925      7.23927        -0.003731     -0.001195     -0.001310
     -8.35005     -0.33901      7.17033         0.001146      0.000044      0.000573
     -2.04293     -0.19879      3.06461         0.002304     -0.002041      0.000647
     -2.11808      4.41769      3.08533        -0.002670      0.001690     -0.001590
     -2.12328     -0.36314      7.21494        -0.000616     -0.000577     -0.001635
     -2.09318      4.27641      7.26075         0.001759     -0.001112     -0.000172
     -8.30909     -0.16568      3.02780         0.001272     -0.001248     -0.001860
     -5.25090     -2.91959      2.62068        -0.001885     -0.001444     -0.002084
     -5.17267     -4.87647      5.36380        -0.001698      0.001706      0.000362
     -5.18090     -0.24654      4.87773         0.000517      0.001026     -0.001496
    -10.12678     -0.56174     10.35137        -0.000668     -0.000561      0.002498
     -0.26962     -0.55207     10.35461         0.000658     -0.001360     -0.001409
     -5.18227     -0.21122      1.03218         0.002119     -0.002236      0.000116
     -4.23668     -0.52848     10.33616        -0.002494     -0.000416     -0.001245
     -2.54253      2.16289     10.31100         0.001436      0.001422      0.003492
     -5.26517     -2.24663      7.69392         0.002559      0.001876      0.002356
     -5.19565      2.53022      2.59364        -0.002189      0.000057      0.001501
     -7.78816     -7.12327     10.35200        -0.002148      0.001360     -0.001341
     -2.60011     -3.31954     10.38348        -0.000008      0.001165     -0.000277
     -5.22789      1.64695      7.80612         0.001764      0.000035     -0.000611
     -8.30481     -4.80236      3.15352        -0.001455      0.001705      0.000048
     -7.64987     -3.22898     10.38312         0.002379      0.001459      0.000760
     -7.29056      2.03885      5.19466        -0.001561      0.003033      0.004609
     -0.01211      2.19378      2.04542        -0.003067      0.000839      0.003067
     -0.00254      1.82647      8.24432        -0.004283      0.002438      0.000177
     -3.10308     -2.56095      5.15670        -0.000985      0.001122     -0.003557
     -3.10074      2.03154      5.18848        -0.000540      0.001632     -0.007126
     -0.00389     -2.73910      8.24886         0.003536     -0.003792     -0.001083
    -10.32544      2.21145      2.03631         0.008989     -0.001482     -0.001721
     -7.29529     -2.57228      5.17690        -0.001474     -0.003744      0.003682
 -----------------------------------------------------------------------------------
    total drift:                               -0.002512     -0.006085      0.001921
```

Step 2:

```
point 1
DAV:  14    -0.709895339274E+03    0.38388E-06   -0.23703E-06 19680   0.209E-02
   1 F= -.70989534E+03 E0= -.70989534E+03  d E =0.000000E+00
  in kB      -1.85302     1.65663    -0.46580    -0.01357    32.97402     0.24352
  largest force 165.8 meV/Å
point 2
DAV:  13    -0.709916981636E+03   -0.84030E-06   -0.77312E-06 22425   0.296E-02
   1 F= -.70991698E+03 E0= -.70991698E+03  d E =0.000000E+00
  in kB       0.10752    -0.81786    -0.17965    -0.22213    33.49204    -0.04040
  largest force 42.8 meV/Å
point 3
DAV:  10    -0.709921916177E+03   -0.15144E-05   -0.13942E-05 25035   0.267E-02
   1 F= -.70992192E+03 E0= -.70992192E+03  d E =0.000000E+00
  in kB      -0.64095    -0.47668    -0.38348     0.12017    32.65163     0.02274
  largest force 27.9 meV/Å
point 4
DAV:  10    -0.709923075042E+03   -0.97569E-06   -0.25835E-06 20700   0.192E-02
   1 F= -.70992308E+03 E0= -.70992308E+03  d E =0.000000E+00
  in kB      -0.60740    -0.45091    -0.29033     0.04318    32.55856     0.10197
  largest force 25.4 meV/Å
point 5
DAV:  13    -0.709923868169E+03   -0.30092E-06   -0.18272E-06 19860   0.196E-02
   1 F= -.70992387E+03 E0= -.70992387E+03  d E =0.000000E+00
  in kB      -0.81092    -0.46202    -0.05368    -0.12538    32.10757     0.27969
  largest force 64.5 meV/Å
point 6
DAV:  14    -0.709923869863E+03    0.31995E-06   -0.19827E-06 19815   0.181E-02
   1 F= -.70992387E+03 E0= -.70992387E+03  d E =0.000000E+00
  in kB      -0.80479    -0.45823    -0.07323    -0.11264    32.10625     0.27217
  largest force 64.1 meV/Å
point 7
DAV:  10    -0.709926302726E+03   -0.11398E-05   -0.56681E-06 24090   0.246E-02
   1 F= -.70992630E+03 E0= -.70992630E+03  d E =0.000000E+00
  in kB      -0.51000    -0.55267    -0.39284     0.07062    32.22976    -0.13959
  largest force 19.4 meV/Å
point 8
DAV:  12    -0.709928216067E+03   -0.63896E-06   -0.13159E-06 19500   0.188E-02
   1 F= -.70992822E+03 E0= -.70992822E+03  d E =0.000000E+00
  in kB      -0.45866    -0.50865    -0.40705     0.08364    32.37196     0.08729
  largest force 27.4 meV/Å
point 9
DAV:  12    -0.709931486593E+03   -0.11007E-05   -0.23752E-06 20445   0.189E-02
   1 F= -.70993149E+03 E0= -.70993149E+03  d E =0.000000E+00
  in kB      -0.77366    -0.31982     0.00874     0.02704    32.05673     0.24576
  largest force 70.5 meV/Å
point 10
DAV:  12    -0.709934582017E+03   -0.14993E-05   -0.32024E-06 20940   0.171E-02
   1 F= -.70993458E+03 E0= -.70993458E+03  d E =0.000000E+00
  in kB      -1.01118    -0.19531     0.73877    -0.05898    31.76720     0.41993
  largest force 94.2 meV/Å
point 11
DAV:  13    -0.709921683846E+03   -0.16669E-06   -0.71105E-06 22800   0.289E-02
   1 F= -.70992168E+03 E0= -.70992168E+03  d E =0.000000E+00
  in kB      -1.33468     0.47068    -0.41128    -0.52448    30.95751     0.44660
  largest force 163.1 meV/Å
point 12
DAV:  13    -0.709942542675E+03   -0.78488E-06   -0.25662E-06 19770   0.210E-02
   1 F= -.70994254E+03 E0= -.70994254E+03  d E =0.000000E+00
  in kB      -0.98196    -0.42295     0.15381    -0.09054    31.78506     0.21594
  largest force 50.0 meV/Å
point 13
DAV:  11    -0.709948366043E+03   -0.90535E-06   -0.42430E-06 21840   0.236E-02
   1 F= -.70994837E+03 E0= -.70994837E+03  d E =0.000000E+00
  in kB      -0.76877    -0.40888    -0.16071    -0.10577    31.80895     0.13022
  largest force 32.7 meV/Å
point 14
DAV:  11    -0.709951710961E+03   -0.79227E-06   -0.33598E-06 21555   0.208E-02
   1 F= -.70995171E+03 E0= -.70995171E+03  d E =0.000000E+00
  in kB      -0.69124    -0.56404    -0.07603     0.04918    31.89654     0.02077
  largest force 33.3 meV/Å
point 15
DAV:  10    -0.709952227331E+03   -0.28850E-06   -0.41781E-06 20850   0.248E-02
   1 F= -.70995223E+03 E0= -.70995223E+03  d E =0.000000E+00
  in kB      -0.44658    -0.43649    -0.78710     0.12224    32.01595     0.09387
  largest force 38.2 meV/Å
point 16
DAV:  10    -0.709952696028E+03   -0.11669E-05   -0.39518E-06 20895   0.240E-02
   1 F= -.70995270E+03 E0= -.70995270E+03  d E =0.000000E+00
  in kB      -0.58386    -0.31993    -0.44098    -0.12381    31.88014     0.07191
  largest force 20.8 meV/Å
point 17
DAV:  10    -0.709952970630E+03   -0.10172E-05   -0.38785E-06 21075   0.207E-02
   1 F= -.70995297E+03 E0= -.70995297E+03  d E =0.000000E+00
  in kB      -0.67653    -0.47735    -0.24142     0.02022    32.05197     0.04832
  largest force 11.8 meV/Å
```

The last point's cell, positions and forces are:

```
  volume of cell :      996.30
      direct lattice vectors                 reciprocal lattice vectors
     0.043706260  9.174553990  0.000062350    -0.048428297  0.109227426  0.059444113
   -10.426211287 -4.637322847  0.026902218    -0.096115879  0.000457883 -0.000041485
    -0.031632148 -5.694376226 10.437537566     0.000248023 -0.000001833  0.095807790

 POSITION                                       TOTAL-FORCE (eV/Angst)
 -----------------------------------------------------------------------------------
     -6.96774      4.46440      0.35829        -0.000345      0.004762     -0.001505
     -5.08508     -5.15379      8.73756         0.000762     -0.000252     -0.002356
     -0.02923      1.71731      5.12248         0.000131     -0.003455     -0.002939
     -0.06043     -2.80966      5.13126        -0.000839      0.006490     -0.000334
     -8.36606     -5.40372      7.27886         0.005149     -0.001580      0.004881
     -8.36922     -0.68652      7.13882         0.000163     -0.001027     -0.007203
     -2.11364     -0.44037      3.02897        -0.003391     -0.000257     -0.002202
     -2.10125      4.21187      3.11926         0.002262     -0.001003      0.000500
     -2.15717     -0.69758      7.20859         0.000926      0.000032      0.000266
     -2.05249      3.91049      7.21667         0.001674     -0.000289     -0.000887
     -8.38026     -0.43744      3.04645        -0.003707     -0.001020      0.002140
     -5.32810     -3.22151      2.66965        -0.001213     -0.000772      0.005531
     -5.24654     -5.15740      5.39262         0.001146     -0.000600      0.000053
     -5.24011     -0.53328      4.88261        -0.001484      0.001338      0.000269
    -10.16541     -1.21743     10.40870         0.002421      0.000468      0.000314
     -0.33873     -1.11536     10.36426         0.000744     -0.000937      0.000836
     -5.24900     -0.57026      0.96508         0.000880      0.001026     -0.001792
     -4.19878     -0.87202     10.33157        -0.004666      0.004907      0.002271
     -2.48944      1.71999     10.16444         0.000751     -0.001343     -0.002815
     -5.37433     -2.52458      7.71833         0.001666      0.001139     -0.002234
     -5.21454      2.32409      2.46823         0.000243      0.001156      0.001242
     -7.97569     -7.76360     10.27616         0.002029     -0.005157      0.000359
     -2.72668     -3.88825     10.39121         0.001596      0.000015      0.000675
     -5.23705      1.34945      7.77857         0.000403      0.003219     -0.000542
     -8.37136     -5.02811      3.11254        -0.005113     -0.000656      0.010674
     -7.72888     -3.94164     10.38143        -0.000036     -0.001709      0.003304
     -7.32510      1.73446      5.13801        -0.001169     -0.003049     -0.004695
     -0.06620      2.08155      2.03476        -0.002672     -0.004035      0.001329
    -10.37111     -3.26803      8.22807         0.003706     -0.001160     -0.001575
     -3.16296     -2.83947      5.18251         0.000156     -0.000046      0.000234
     -3.12480      1.73890      5.16115         0.001784     -0.000829     -0.002227
     -0.03628     -3.19983      8.22521         0.000198      0.000679     -0.000377
    -10.36990      2.02117      2.06613        -0.006025      0.001923     -0.002612
     -7.36628     -2.86920      5.18345         0.001871      0.002023      0.001416
 -----------------------------------------------------------------------------------
    total drift:                               -0.000106     -0.000679     -0.012168
```

Step 3:

```
point 1
DAV:  15    -0.708531732306E+03    0.10817E-06   -0.17543E-06 19590   0.186E-02
   1 F= -.70853173E+03 E0= -.70853173E+03  d E =0.000000E+00
  in kB      -3.80334     2.59384    -3.02516     1.18709    34.78943    -1.13489
  largest force 230.6 meV/Å
point 2
DAV:  13    -0.708651463649E+03   -0.10173E-05   -0.13570E-05 23865   0.302E-02
   1 F= -.70865146E+03 E0= -.70865146E+03  d E =0.000000E+00
  in kB      -0.91742     0.61265     0.12841     0.27976    39.83525    -0.30552
  largest force 71.4 meV/Å
point 3
DAV:  14    -0.708676237904E+03   -0.97247E-06   -0.78521E-06 23985   0.243E-02
   1 F= -.70867624E+03 E0= -.70867624E+03  d E =0.000000E+00
  in kB      -0.69326     0.00953     0.20539    -0.28347    43.69360     0.55117
  largest force 104.3 meV/Å
point 4
DAV:  12    -0.708682568214E+03   -0.57166E-06   -0.57870E-06 21885   0.251E-02
   1 F= -.70868257E+03 E0= -.70868257E+03  d E =0.000000E+00
  in kB      -0.20634    -0.83829    -0.37557    -0.22247    43.90183     0.12732
  largest force 58.4 meV/Å
point 5
DAV:  10    -0.708685058813E+03   -0.11040E-05   -0.79668E-06 22050   0.269E-02
   1 F= -.70868506E+03 E0= -.70868506E+03  d E =0.000000E+00
  in kB      -0.74817    -0.41424    -0.48507    -0.35910    43.65649     0.18135
  largest force 24.6 meV/Å
point 6
DAV:  10    -0.708685296917E+03   -0.51354E-06   -0.46941E-06 21540   0.250E-02
   1 F= -.70868530E+03 E0= -.70868530E+03  d E =0.000000E+00
  in kB      -0.71190    -0.40536    -0.22458    -0.29997    43.92200     0.19582
  largest force 13.2 meV/Å
point 7
DAV:   9    -0.708685454841E+03   -0.12333E-05   -0.55047E-06 22050   0.205E-02
   1 F= -.70868545E+03 E0= -.70868545E+03  d E =0.000000E+00
  in kB      -0.56209    -0.42632    -0.42177    -0.22335    43.96432     0.20295
  largest force 10.8 meV/Å
point 8
DAV:   7    -0.708685512259E+03   -0.13938E-06   -0.88961E-06 22965   0.261E-02
   1 F= -.70868551E+03 E0= -.70868551E+03  d E =0.000000E+00
  in kB      -0.65297    -0.44373    -0.42280    -0.32933    43.88260     0.19398
  largest force 4.0 meV/Å
```

The last point's cell, positions and forces are:

```
  volume of cell :     1002.46
      direct lattice vectors                 reciprocal lattice vectors
     0.056209276  9.085175719  0.000961578    -0.048587268  0.110363161  0.064838098
   -10.497416980 -4.609298887 -0.020728902    -0.095521814  0.000590943  0.000409343
     0.006877703 -6.188772858 10.539277348    -0.000183442 -0.000008907  0.094878055

 POSITION                                       TOTAL-FORCE (eV/Angst)
 -----------------------------------------------------------------------------------
     -6.95460      4.43211      0.31243         0.000406     -0.001014     -0.001356
     -4.96434     -5.41103      8.93440        -0.000291      0.000504     -0.000230
     -0.01321      1.36769      5.12389        -0.000688     -0.000906     -0.000521
     -0.05951     -2.99086      5.17997         0.000486      0.000381      0.001602
     -8.36210     -5.73323      7.36957         0.002554     -0.002376     -0.001926
     -8.44882     -0.99409      7.07035         0.000013      0.001020     -0.000769
     -2.20056     -0.67260      2.99875        -0.002074      0.002031      0.000884
     -2.09001      3.93397      3.18574        -0.000473     -0.000491      0.000566
     -2.20006     -1.05884      7.28406        -0.000999     -0.001078      0.000428
     -2.04498      3.56419      7.25938         0.001157     -0.000087     -0.000303
     -8.39287     -0.64119      3.03924         0.000390     -0.001155     -0.000936
     -5.31223     -3.43429      2.70202        -0.000175     -0.000825      0.000278
     -5.27434     -5.40319      5.44668         0.000155     -0.000166      0.000208
     -5.26182     -0.80809      4.95389        -0.000038     -0.000062     -0.000389
    -10.10623     -1.85066     10.45533         0.000153      0.003329      0.001351
     -0.35610     -1.57249     10.44721         0.000085     -0.001712     -0.001159
     -5.30958     -0.77039      0.92429         0.002787      0.001396      0.000238
     -4.13578     -1.41029     10.37901        -0.000109      0.000692     -0.000359
     -2.46412      1.26477     10.14204         0.000254      0.000166     -0.000500
     -5.51585     -2.82951      7.78940        -0.000426     -0.000406      0.000545
     -5.17856      2.03703      2.48989        -0.000791      0.000021      0.000402
     -8.08139     -8.24795     10.30868        -0.000818      0.000890      0.000337
     -2.63655      1.76093      0.02004        -0.002174     -0.001342     -0.001185
     -5.27485      1.01284      7.87241         0.000636     -0.000998     -0.000469
     -8.32875     -5.18442      3.05007        -0.000432     -0.000659      0.001387
     -7.67493      1.66696      0.00210         0.001071      0.000750     -0.000640
     -7.35676      1.44922      5.14090         0.000827      0.000384     -0.001856
     -0.04398      1.93283      2.04984        -0.001896      0.001211     -0.000960
    -10.44842     -3.66957      8.16526         0.000985     -0.001070     -0.000685
     -3.18576     -3.09908      5.22532         0.001750      0.001884     -0.000166
     -3.12137      1.42397      5.22438         0.000416     -0.001228      0.002762
     -0.02086     -3.54515      8.26918        -0.000035     -0.000986      0.001287
    -10.37151      1.88507      2.08747        -0.001976      0.002011      0.000465
     -7.39999     -3.14032      5.17810        -0.000729     -0.000107      0.001670
 -----------------------------------------------------------------------------------
    total drift:                               -0.000587     -0.000466      0.001632
```

Step 4:

```
point 1
DAV:  12    -0.706859768124E+03    0.14342E-05   -0.15555E-05 26175   0.284E-02
   1 F= -.70685977E+03 E0= -.70685977E+03  d E =0.000000E+00
  in kB       2.78131     1.22942     9.43554     0.55829    65.31121     0.82461
  largest force 434.6 meV/Å
point 2
DAV:  14    -0.707123032244E+03   -0.99121E-06   -0.13899E-05 25320   0.285E-02
   1 F= -.70712303E+03 E0= -.70712303E+03  d E =0.000000E+00
  in kB       0.05973    -1.15083    -0.21253    -0.12046    52.68656     1.09765
  largest force 112.2 meV/Å
point 3
DAV:  15    -0.707264872961E+03   -0.85538E-06   -0.91989E-06 24930   0.212E-02
   1 F= -.70726487E+03 E0= -.70726487E+03  d E =0.000000E+00
  in kB      -0.35393    -1.50008    -0.46449     0.07476    43.71913     1.28543
  largest force 170.5 meV/Å
point 4
DAV:  15    -0.707381866900E+03   -0.82369E-06   -0.65992E-06 23400   0.202E-02
   1 F= -.70738187E+03 E0= -.70738187E+03  d E =0.000000E+00
  in kB      -0.80291    -0.98066     0.12847    -0.08324    35.70770     1.28046
  largest force 311.0 meV/Å
point 5
DAV:  14    -0.707510709462E+03   -0.15475E-05   -0.12163E-05 24765   0.245E-02
   1 F= -.70751071E+03 E0= -.70751071E+03  d E =0.000000E+00
  in kB      -0.69968     0.16358     0.19975     0.69067    29.50389     1.18237
  largest force 338.4 meV/Å
point 6
DAV:  14    -0.707675494198E+03   -0.14449E-05   -0.11638E-05 25335   0.259E-02
   1 F= -.70767549E+03 E0= -.70767549E+03  d E =0.000000E+00
  in kB       0.40185     1.19191    -0.70561     1.12078    25.26976     0.89776
  largest force 351.6 meV/Å
point 7
DAV:  14    -0.707873305034E+03   -0.97797E-06   -0.92641E-06 23490   0.233E-02
   1 F= -.70787331E+03 E0= -.70787331E+03  d E =0.000000E+00
  in kB       0.39460     2.85373    -2.36186     1.23934    21.50289     0.61711
  largest force 436.0 meV/Å
point 8
DAV:  14    -0.708087387376E+03   -0.10215E-05   -0.81765E-06 23055   0.240E-02
   1 F= -.70808739E+03 E0= -.70808739E+03  d E =0.000000E+00
  in kB       0.31969     0.55194    -3.29681    -1.00095    18.95758     1.18629
  largest force 596.3 meV/Å
point 9
DAV:  14    -0.708335423993E+03   -0.10579E-05   -0.99956E-06 24450   0.259E-02
   1 F= -.70833542E+03 E0= -.70833542E+03  d E =0.000000E+00
  in kB      -0.52888     1.00278    -4.77472    -0.71915    13.08672    -0.10458
  largest force 495.5 meV/Å
point 10
DAV:  14    -0.708592137997E+03   -0.13358E-05   -0.92483E-06 24000   0.323E-02
   1 F= -.70859214E+03 E0= -.70859214E+03  d E =0.000000E+00
  in kB      -1.37138    -0.48058    -2.79634     0.60587    10.46607     2.02812
  largest force 413.4 meV/Å
point 11
DAV:  14    -0.708835970719E+03   -0.94856E-06   -0.85661E-06 22770   0.244E-02
   1 F= -.70883597E+03 E0= -.70883597E+03  d E =0.000000E+00
  in kB       0.85516    -0.39421    -1.26856     0.60447     5.96132     1.09853
  largest force 349.0 meV/Å
point 12
DAV:  15    -0.708835972051E+03    0.40309E-08   -0.16980E-06 19500   0.203E-02
   1 F= -.70883597E+03 E0= -.70883597E+03  d E =0.000000E+00
  in kB       0.80901    -0.43127    -1.32399     0.60126     5.95947     1.10609
  largest force 349.3 meV/Å
point 13
DAV:  14    -0.709002070635E+03   -0.58759E-06   -0.51513E-06 22455   0.218E-02
   1 F= -.70900207E+03 E0= -.70900207E+03  d E =0.000000E+00
  in kB       0.07478     0.29601    -0.82545    -0.02678     4.15176     0.85901
  largest force 198.3 meV/Å
point 14
DAV:  13    -0.709091784765E+03   -0.14617E-05   -0.98919E-06 24405   0.304E-02
   1 F= -.70909178E+03 E0= -.70909178E+03  d E =0.000000E+00
  in kB      -0.62856     0.21912    -0.25585    -0.28817     2.42375     0.35606
  largest force 101.2 meV/Å
point 15
DAV:  14    -0.709155022137E+03   -0.10642E-05   -0.69413E-06 21975   0.265E-02
   1 F= -.70915502E+03 E0= -.70915502E+03  d E =0.000000E+00
  in kB      -0.97093    -0.09966    -0.69980    -0.52257     1.30885     0.09766
  largest force 108.2 meV/Å
point 16
DAV:  14    -0.709198058381E+03   -0.15328E-05   -0.82755E-06 22665   0.260E-02
   1 F= -.70919806E+03 E0= -.70919806E+03  d E =0.000000E+00
  in kB      -1.99026    -0.65980     1.34779    -0.47539     0.13540     0.14294
  largest force 190.9 meV/Å
point 17
DAV:  14    -0.709257707310E+03   -0.76791E-06   -0.45934E-06 21840   0.204E-02
   1 F= -.70925771E+03 E0= -.70925771E+03  d E =0.000000E+00
  in kB      -1.56331    -0.10856    -0.45646    -0.29366    -0.79128     0.81322
  largest force 159.5 meV/Å
point 18
DAV:  13    -0.709318268892E+03   -0.12984E-05   -0.63663E-06 22050   0.266E-02
   1 F= -.70931827E+03 E0= -.70931827E+03  d E =0.000000E+00
  in kB       0.26650    -0.68651    -2.02438    -0.60865    -1.30491     1.03452
  largest force 210.6 meV/Å
point 19
DAV:  13    -0.709390799065E+03   -0.12443E-05   -0.61456E-06 22410   0.242E-02
   1 F= -.70939080E+03 E0= -.70939080E+03  d E =0.000000E+00
  in kB       0.40035    -0.59984    -1.48976    -0.23321    -1.84249     1.11255
  largest force 214.5 meV/Å
```

The last point's cell, positions and forces are:

```
  volume of cell :     1003.71
      direct lattice vectors                 reciprocal lattice vectors
    -0.134024624  8.935477349  0.003118275    -0.051811919  0.111110243  0.074676968
   -10.582523913 -4.307128559 -0.933818913    -0.094681655 -0.001423172  0.008674771
     1.074103389 -6.645641091 10.633133332    -0.008299901 -0.000157569  0.094785589

 POSITION                                       TOTAL-FORCE (eV/Angst)
 -----------------------------------------------------------------------------------
     -6.53722      4.70079     -0.30779        -0.082486     -0.177428      0.087957
     -3.42693     -5.76104      9.42731         0.095517     -0.047277     -0.015868
      0.33301      1.07515      5.21489        -0.015220      0.033811     -0.000825
      0.45253     -3.08981      5.20267        -0.041716      0.030710      0.007387
     -8.23939     -5.30418      6.64814         0.029798      0.030147     -0.006939
     -8.42394     -0.86571      6.42229        -0.018560     -0.014180      0.024115
     -1.54573     -1.09550      2.79642         0.010125      0.007586      0.022210
     -1.56008      3.52964      2.93556        -0.001844     -0.010111     -0.023984
     -1.82854     -1.01644      6.97704        -0.000352      0.047441     -0.041580
     -1.75900     -5.50032      6.99520         0.027170      0.010714     -0.006330
     -8.25771     -0.81932      2.71617         0.036018      0.036846      0.012634
     -4.48696     -3.52613      2.23884        -0.012254      0.024132     -0.066644
     -4.88200     -5.41787      4.98222        -0.015063     -0.001608     -0.018311
     -4.97201     -0.89663      4.54876        -0.004014     -0.004743      0.030366
     -8.28950     -2.64445      9.60342        -0.012540     -0.025235     -0.027817
     -0.00976     -1.10719     10.46178         0.021159      0.079515     -0.021550
     -6.25881     -1.39321      0.36355        -0.055693     -0.147510     -0.023522
     -2.78219     -2.96488      9.96126         0.080421      0.014655      0.015118
     -2.46161      0.66248      9.99225        -0.034417      0.056535      0.120106
     -5.26916     -2.71292      7.38861         0.025181      0.003126      0.028398
     -4.70870      1.42891      2.01660        -0.021403      0.002939     -0.075446
     -8.19021     -7.84694      9.58324        -0.053562      0.036697     -0.008286
     -0.46995     -5.42564     10.49377        -0.008310      0.013986     -0.012133
     -5.19793      1.02533      7.49801        -0.037495      0.010360      0.015984
     -7.76251     -5.23282      2.41118         0.044223      0.000652     -0.046766
     -6.14147     -5.08430      9.71344        -0.109231     -0.058259      0.046986
     -7.11508      1.38869      4.61358         0.006482      0.018649      0.020383
    -10.01750     -3.06747      1.28497         0.177312      0.052050     -0.026375
      0.08539      1.22776      8.28438        -0.012759     -0.045532      0.089887
     -2.73614     -3.18816      4.92605        -0.008702     -0.010438     -0.008789
     -2.82776      1.26070      4.87705         0.053075      0.012629     -0.026536
      0.11848     -3.27021      8.26728        -0.080313      0.016193     -0.009626
     -9.70624      1.45983      1.15755        -0.003474     -0.000794     -0.063128
     -7.05824     -3.14631      4.58882         0.022928      0.003743      0.008922
 -----------------------------------------------------------------------------------
    total drift:                                0.002057      0.001154      0.002011
```

The table follows the longest of each kind of bond that the unstrained crystal has, which are the contacts within 1.2 times an atom's nearest distance and under 1 Å longer than the sum of the covalent radii. Together, the steps are:

| strain (%) | stress (GPa) | energy (meV/atom) | volume (Å³/atom) | space group | longest Sn–Y (Å) | longest Y–Y (Å) | longest Y–Zn (Å) |
| --- | --- | --- | --- | --- | --- | --- | --- |
| 0.00 | 0.000 | 0.00 | 29.189 | Cm | 3.398 | 3.877 | 3.775 |
| 5.33 | 1.780 | 8.81 | 29.230 | P1 | 3.481 | 3.935 | 3.709 |
| 10.64 | 3.205 | 32.73 | 29.303 | P1 | 3.522 | 4.023 | 4.343 |
| 15.81 | 4.388 | 70.01 | 29.484 | P1 | 3.755 | 4.308 | 4.398 |
| 20.92 | -0.184 | 49.26 | 29.521 | P1 | 5.414 | 6.327 | 5.576 |

At step 4 the atoms were still moving when the relaxation stopped, with a force of 215 meV/Å, so that row is no relaxed state. In the relaxed steps the other five stresses stay within 0.032 GPa of the unstrained cell's. The first step's rise in stress over its strain is 33.4 GPa, where the elastic tensor, calculated separately, gives 33.1 for a very small one. The work of a step is the mean of stress times volume at its two ends, times its logarithmic strain, summed over the components. Up to step 3 that comes to 69.5 meV per atom, against a rise in energy of 70.0.

The stress was at its highest in the last relaxed step, and the next step did not settle, so that stress, 4.39 GPa at a strain of 15.8%, is only a lower bound on this path's strength. By the last relaxed step a new bond has formed, Y–Zn, from 4.08 Å at rest to 3.09, so the structure is rearranging and not only stretching. A contact that was no bond at rest counts as a new one once it comes from beyond 1.25 to within 1.15 times its atom's nearest distance at rest, or from beyond 1.5 to within 1.2, if it is then under 1 Å longer than the sum of the covalent radii.

### All the loads

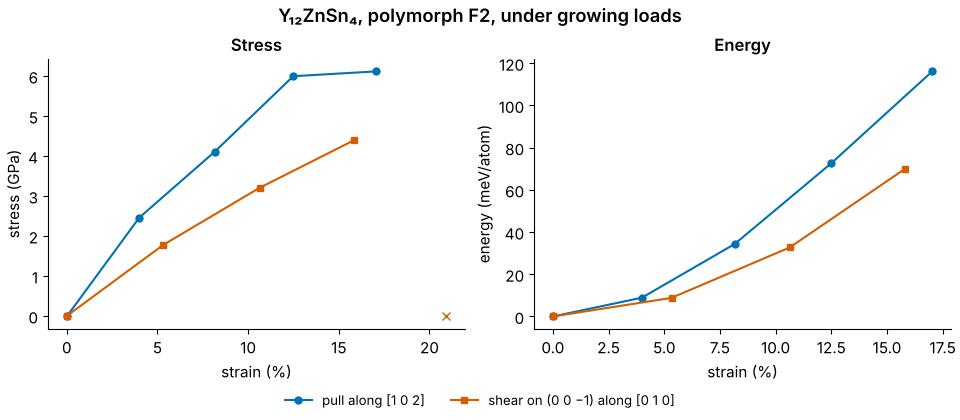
The stress (left) and the energy (right) of polymorph F2 along each load, with the other strains and the atoms relaxed at every step. A curve that ends without a peak gives only a lower bound on its strength. A cross at zero stress marks the strain of a further step, which isn't drawn since its atoms didn't settle.

In the shear on (0 0 −1) along [0 1 0], the atoms were still moving when the last step stopped, with a force of 215 meV/Å. By then one Y–Zn contact had come from 4.08 Å at rest to a bond's 3.20, so the structure may have been changing into another. These strengths are for a perfect crystal at 0 K, with its symmetry kept, and along these loads alone. The weakest direction may be another, and vibrations and flaws would lower them all. Their ranges come from the steps' size alone, and leave out the k-mesh and the functional's error.
